# Photoelasticity: K3AgSe2O6, polymorph F2

The nominal charges in K3AgSe2O6 are K +1, Ag +1, Se +4 and O -2.

The state of this polymorph that was run is F2-1.

The modes are from r²SCAN+rVV10, and the response to a field from r²SCAN, in our DFT code. The log of the vibrations tells of the occupations.

A strain changes the refractive indices. The photoelastic tensor p is the slope of the inverse of ε∞ against the strain.

The relaxed cell was strained in each of the six ways, in both senses, with the atoms held at their fractional places. The stress in GPa, positive in tension, and the forces in eV/Å are from r²SCAN+rVV10 on a mesh of 5×4×2 k-points. ε∞ is from r²SCAN on a mesh of 4×3×2. Shears are engineering strains, and tensors are listed as xx, yy, zz, yz, xz and xy. Our DFT code returned:

```
strain xx +1%
stress 1.5366 0.4233 0.5065 -0.0359 0.0505 0.0984
ε∞ 3.059232 2.841249 2.945433 0.031245 0.034371 0.060625
O1 0.07147 0.07921 -0.04093
O2 -0.31349 0.07405 -0.02915
O3 -0.00338 0.00883 0.03937
O4 0.09193 -0.11455 -0.03039
O5 -0.26929 -0.08603 0.06911
O6 0.04636 0.01448 0.06934
O7 -0.04655 -0.01451 -0.06947
O8 -0.09227 0.11456 0.03086
O9 0.26877 0.08636 -0.06924
O10 0.00359 -0.00907 -0.03956
O11 -0.07342 -0.07978 0.04172
O12 0.31194 -0.07452 0.02899
O13 0.23123 0.08755 -0.10090
O14 -0.27446 0.08534 -0.12260
O15 0.00321 0.01715 0.03872
O16 -0.00325 -0.01696 -0.03841
O17 -0.23126 -0.08754 0.10101
O18 0.27431 -0.08536 0.12261
K1 0.01291 -0.00977 0.00741
K2 0.01689 -0.00442 0.00653
K3 -0.00533 0.00685 0.01115
K4 0.00004 -0.00041 0.00005
K5 -0.01659 0.00428 -0.00624
K6 -0.01302 0.00982 -0.00756
K7 -0.01308 0.00494 0.00680
K8 0.00534 -0.00715 -0.01147
K9 0.01319 -0.00516 -0.00689
Se1 0.26563 -0.13746 0.06657
Se2 0.12449 0.20460 -0.08720
Se3 -0.12382 -0.20488 0.08735
Se4 -0.26295 0.13948 -0.06748
Se5 0.04434 -0.20118 0.19228
Se6 -0.04410 0.20121 -0.19240
Ag1 -0.00353 -0.00076 -0.03605
Ag2 0.00043 -0.00019 0.00032
Ag3 0.00372 0.00097 0.03576

strain xx -1%
stress -1.6656 -0.4589 -0.5476 0.0396 -0.0566 -0.1074
ε∞ 3.048440 2.861638 2.963759 0.031120 0.032012 0.053902
O1 -0.07537 -0.08038 0.04391
O2 0.35075 -0.08164 0.03741
O3 0.00585 -0.00744 -0.04238
O4 -0.09581 0.12165 0.03288
O5 0.29339 0.09720 -0.07614
O6 -0.04553 -0.01591 -0.06916
O7 0.04541 0.01595 0.06905
O8 0.09570 -0.12167 -0.03267
O9 -0.29288 -0.09691 0.07608
O10 -0.00553 0.00721 0.04222
O11 0.07578 0.08092 -0.04425
O12 -0.35077 0.08311 -0.03821
O13 -0.24710 -0.09550 0.10898
O14 0.29419 -0.09407 0.13463
O15 -0.00507 -0.01809 -0.03992
O16 0.00501 0.01828 0.04027
O17 0.24709 0.09549 -0.10890
O18 -0.29430 0.09412 -0.13456
K1 -0.01543 0.00953 -0.00932
K2 -0.01854 0.00422 -0.00733
K3 0.00468 -0.00720 -0.01295
K4 -0.00024 -0.00053 0.00006
K5 0.01863 -0.00443 0.00760
K6 0.01545 -0.00945 0.00908
K7 0.01477 -0.00628 -0.00764
K8 -0.00468 0.00690 0.01259
K9 -0.01461 0.00606 0.00754
Se1 -0.29891 0.14560 -0.07407
Se2 -0.14409 -0.22177 0.09050
Se3 0.14319 0.22171 -0.09027
Se4 0.29840 -0.14641 0.07543
Se5 -0.04830 0.22007 -0.21099
Se6 0.04846 -0.22009 0.21083
Ag1 0.00369 -0.00113 0.04182
Ag2 0.00020 -0.00036 -0.00005
Ag3 -0.00345 0.00122 -0.04207

strain yy +1%
stress 0.4233 0.9417 0.4657 0.0303 -0.0494 0.0397
ε∞ 3.043809 2.842423 2.942775 0.032234 0.031855 0.057786
O1 0.09544 0.16781 -0.06831
O2 0.01192 0.05141 0.03730
O3 0.00195 0.05328 0.01985
O4 0.12283 -0.23216 -0.08703
O5 -0.04858 -0.06913 0.00876
O6 0.01640 0.01101 0.04511
O7 -0.01654 -0.01105 -0.04518
O8 -0.12302 0.23180 0.08743
O9 0.04870 0.06950 -0.00894
O10 -0.00172 -0.05378 -0.02022
O11 -0.09612 -0.16677 0.06773
O12 -0.01254 -0.05106 -0.03754
O13 0.04244 0.08150 -0.02775
O14 -0.02715 0.06890 -0.02014
O15 -0.00140 0.10014 0.06568
O16 0.00134 -0.09989 -0.06530
O17 -0.04248 -0.08149 0.02788
O18 0.02703 -0.06892 0.02022
K1 -0.00053 -0.01040 0.00027
K2 -0.00744 -0.01817 0.01629
K3 -0.00674 0.01240 0.00049
K4 -0.00013 -0.00056 0.00002
K5 0.00761 0.01807 -0.01602
K6 0.00046 0.01053 -0.00046
K7 -0.00017 -0.02395 0.00822
K8 0.00671 -0.01273 -0.00079
K9 0.00030 0.02372 -0.00834
Se1 -0.05860 -0.29511 0.06032
Se2 -0.07566 0.31988 0.01814
Se3 0.07537 -0.31999 -0.01798
Se4 0.05977 0.29501 -0.05933
Se5 -0.01512 -0.28518 -0.01728
Se6 0.01532 0.28519 0.01702
Ag1 0.00430 0.01151 0.02922
Ag2 0.00008 -0.00024 0.00001
Ag3 -0.00400 -0.01108 -0.02934

strain yy -1%
stress -0.4588 -1.0034 -0.5026 -0.0354 0.0527 -0.0366
ε∞ 3.063351 2.860429 2.966334 0.030045 0.034484 0.056613
O1 -0.10569 -0.17253 0.07653
O2 -0.01483 -0.05043 -0.03787
O3 -0.00184 -0.05232 -0.02147
O4 -0.14009 0.24841 0.09635
O5 0.04696 0.07016 -0.00910
O6 -0.01660 -0.01192 -0.04451
O7 0.01643 0.01196 0.04434
O8 0.13982 -0.24804 -0.09606
O9 -0.04718 -0.06991 0.00910
O10 0.00214 0.05233 0.02151
O11 0.10472 0.17128 -0.07536
O12 0.01372 0.05095 0.03716
O13 -0.04443 -0.08270 0.02876
O14 0.02783 -0.07117 0.02175
O15 0.00105 -0.10253 -0.06948
O16 -0.00109 0.10267 0.06976
O17 0.04441 0.08270 -0.02870
O18 -0.02797 0.07121 -0.02174
K1 0.00045 0.01093 -0.00104
K2 0.00925 0.01986 -0.01730
K3 0.00606 -0.01383 -0.00135
K4 -0.00005 -0.00036 0.00008
K5 -0.00900 -0.02012 0.01760
K6 -0.00047 -0.01092 0.00085
K7 0.00022 0.02749 -0.00859
K8 -0.00601 0.01358 0.00097
K9 -0.00008 -0.02770 0.00852
Se1 0.06677 0.30514 -0.06657
Se2 0.08938 -0.33741 -0.02559
Se3 -0.08921 0.33716 0.02581
Se4 -0.06554 -0.30353 0.06585
Se5 0.01556 0.29337 0.01814
Se6 -0.01536 -0.29336 -0.01816
Ag1 -0.00026 -0.01698 -0.02953
Ag2 0.00058 -0.00028 0.00029
Ag3 0.00038 0.01686 0.02908

strain zz +1%
stress 0.5069 0.4639 1.7152 0.1726 0.1129 0.0934
ε∞ 3.044457 2.841297 2.958377 0.033707 0.035559 0.057838
O1 0.07238 0.07081 -0.03005
O2 -0.01121 0.03161 0.00173
O3 0.03785 0.11593 0.45066
O4 -0.00299 -0.04068 0.00504
O5 -0.00901 -0.01113 0.09267
O6 0.11661 0.09650 0.38112
O7 -0.11685 -0.09650 -0.38126
O8 0.00264 0.04070 -0.00458
O9 0.00902 0.01140 -0.09292
O10 -0.03727 -0.11666 -0.45039
O11 -0.07356 -0.07062 0.03067
O12 0.01057 -0.03125 -0.00191
O13 0.08408 0.03817 -0.10466
O14 -0.09217 0.03266 -0.11095
O15 -0.01070 0.14512 0.28982
O16 0.01063 -0.14493 -0.28959
O17 -0.08406 -0.03817 0.10481
O18 0.09201 -0.03267 0.11100
K1 -0.00587 -0.00361 0.00186
K2 -0.01032 0.00889 -0.02160
K3 -0.00061 -0.00517 -0.01451
K4 -0.00011 -0.00045 0.00006
K5 0.01050 -0.00902 0.02178
K6 0.00577 0.00371 -0.00205
K7 0.00378 -0.00168 0.01353
K8 0.00064 0.00489 0.01420
K9 -0.00364 0.00145 -0.01359
Se1 -0.04117 -0.20897 -0.35029
Se2 -0.09041 -0.02116 -0.40184
Se3 0.09051 0.02081 0.40208
Se4 0.04240 0.20995 0.34943
Se5 0.01776 -0.22823 -0.06009
Se6 -0.01753 0.22823 0.06007
Ag1 0.01255 0.01291 0.00960
Ag2 0.00024 -0.00018 0.00012
Ag3 -0.01242 -0.01268 -0.00998

strain zz -1%
stress -0.5472 -0.5047 -1.8589 -0.2020 -0.1340 -0.1030
ε∞ 3.062850 2.861740 2.951003 0.028562 0.030743 0.056560
O1 -0.08044 -0.07180 0.02553
O2 0.00939 -0.03226 0.00064
O3 -0.04160 -0.13049 -0.49703
O4 -0.00079 0.04343 -0.00470
O5 0.00441 0.01164 -0.09773
O6 -0.13165 -0.10809 -0.41169
O7 0.13159 0.10808 0.41159
O8 0.00070 -0.04347 0.00492
O9 -0.00451 -0.01129 0.09780
O10 0.04151 0.13080 0.49632
O11 0.08006 0.07152 -0.02572
O12 -0.01048 0.03280 -0.00140
O13 -0.08885 -0.03898 0.10728
O14 0.09656 -0.03409 0.11519
O15 0.01114 -0.16097 -0.31174
O16 -0.01116 0.16117 0.31218
O17 0.08879 0.03899 -0.10726
O18 -0.09666 0.03412 -0.11515
K1 0.00617 0.00376 -0.00397
K2 0.01266 -0.00936 0.02473
K3 -0.00028 0.00593 0.01363
K4 -0.00007 -0.00048 0.00004
K5 -0.01242 0.00914 -0.02433
K6 -0.00615 -0.00373 0.00377
K7 -0.00400 0.00041 -0.01398
K8 0.00027 -0.00624 -0.01399
K9 0.00413 -0.00063 0.01384
Se1 0.04763 0.22569 0.39132
Se2 0.10693 0.02741 0.43262
Se3 -0.10719 -0.02740 -0.43248
Se4 -0.04649 -0.22535 -0.38997
Se5 -0.01890 0.24774 0.07546
Se6 0.01907 -0.24772 -0.07575
Ag1 -0.00986 -0.01355 -0.01447
Ag2 0.00039 -0.00036 0.00018
Ag3 0.01015 0.01364 0.01432

strain yz +2%
stress -0.0974 0.0406 0.3325 0.9322 0.1643 -0.1127
ε∞ 3.051897 2.848039 2.960018 0.039965 0.034275 0.056099
O1 -0.12931 -0.18757 0.17149
O2 0.05249 0.06645 0.05910
O3 0.02355 0.08875 0.25903
O4 0.07949 -0.15789 -0.10887
O5 0.01019 0.02016 -0.00725
O6 0.06194 0.11225 0.20014
O7 -0.06214 -0.11219 -0.20019
O8 -0.07984 0.15803 0.10932
O9 -0.01038 -0.02004 0.00704
O10 -0.02319 -0.08917 -0.26026
O11 0.12899 0.18587 -0.17054
O12 -0.05381 -0.06546 -0.05977
O13 -0.09615 -0.06152 0.10540
O14 0.09638 -0.04480 0.09205
O15 -0.00778 0.15989 0.30559
O16 0.00770 -0.15967 -0.30520
O17 0.09613 0.06153 -0.10531
O18 -0.09652 0.04481 -0.09200
K1 -0.00115 -0.00113 -0.02158
K2 0.00526 0.02633 0.00511
K3 0.00298 -0.01384 -0.01307
K4 -0.00013 -0.00056 0.00010
K5 -0.00500 -0.02653 -0.00473
K6 0.00110 0.00126 0.02146
K7 0.00058 0.01605 0.00561
K8 -0.00293 0.01366 0.01272
K9 -0.00044 -0.01628 -0.00572
Se1 0.07570 0.07636 -0.46577
Se2 -0.14842 -0.02119 0.00857
Se3 0.14866 0.02088 -0.00871
Se4 -0.07438 -0.07427 0.46664
Se5 0.02144 -0.04134 -0.51936
Se6 -0.02125 0.04123 0.51912
Ag1 -0.00910 0.01301 -0.03859
Ag2 0.00012 -0.00043 -0.00003
Ag3 0.00926 -0.01267 0.03845

strain yz -2%
stress 0.0533 -0.0907 -0.4160 -0.9479 -0.1628 0.1075
ε∞ 3.056004 2.855631 2.949966 0.022408 0.031994 0.058311
O1 0.11363 0.17345 -0.15740
O2 -0.05951 -0.06945 -0.06246
O3 -0.02489 -0.09197 -0.27385
O4 -0.09051 0.16840 0.11704
O5 -0.01322 -0.01945 0.00913
O6 -0.06424 -0.11618 -0.20652
O7 0.06413 0.11612 0.20633
O8 0.09045 -0.16857 -0.11682
O9 0.01333 0.01993 -0.00908
O10 0.02507 0.09201 0.27485
O11 -0.11491 -0.17198 0.15702
O12 0.05908 0.06933 0.06218
O13 0.08973 0.05726 -0.10179
O14 -0.09211 0.04112 -0.08807
O15 0.00866 -0.17988 -0.33465
O16 -0.00868 0.18003 0.33491
O17 -0.08976 -0.05727 0.10188
O18 0.09200 -0.04110 0.08810
K1 0.00257 0.00143 0.01880
K2 -0.00351 -0.02440 -0.00516
K3 -0.00227 0.01076 0.01289
K4 -0.00005 -0.00037 0.00000
K5 0.00367 0.02426 0.00535
K6 -0.00261 -0.00144 -0.01907
K7 -0.00061 -0.01554 -0.00478
K8 0.00224 -0.01116 -0.01323
K9 0.00074 0.01532 0.00471
Se1 -0.06167 -0.05717 0.47499
Se2 0.15704 0.01276 -0.00910
Se3 -0.15745 -0.01277 0.00963
Se4 0.06269 0.05650 -0.47569
Se5 -0.02064 0.06975 0.54559
Se6 0.02084 -0.06961 -0.54562
Ag1 0.01415 -0.01599 0.04011
Ag2 0.00054 -0.00008 0.00034
Ag3 -0.01392 0.01593 -0.04054

strain xz +2%
stress 0.0694 -0.1208 0.2183 0.1631 1.0147 -0.0712
ε∞ 3.055363 2.849544 2.958855 0.033304 0.044705 0.057572
O1 -0.09253 -0.10638 0.14423
O2 -0.09545 0.05057 -0.04355
O3 0.09549 0.03041 0.08338
O4 -0.08941 0.11811 0.07915
O5 0.11247 0.01251 0.01292
O6 0.16579 0.05977 0.25415
O7 -0.16604 -0.05985 -0.25441
O8 0.08941 -0.11829 -0.07906
O9 -0.11272 -0.01238 -0.01296
O10 -0.09536 -0.03054 -0.08292
O11 0.09289 0.10678 -0.14511
O12 0.09534 -0.05074 0.04332
O13 -0.23124 -0.10117 0.20698
O14 -0.25154 0.08598 -0.20258
O15 0.08952 -0.00969 -0.02930
O16 -0.08956 0.00986 0.02956
O17 0.23125 0.10119 -0.20680
O18 0.25137 -0.08600 0.20251
K1 -0.00436 -0.00179 -0.02037
K2 0.00095 0.01386 -0.03236
K3 0.00559 0.00128 -0.01568
K4 -0.00005 -0.00051 0.00002
K5 -0.00074 -0.01401 0.03261
K6 0.00434 0.00185 0.02005
K7 0.01327 0.00363 0.00683
K8 -0.00558 -0.00152 0.01538
K9 -0.01314 -0.00385 -0.00691
Se1 0.13201 0.05166 -0.08961
Se2 -0.19871 -0.18734 -0.24395
Se3 0.19871 0.18753 0.24450
Se4 -0.13286 -0.05110 0.09003
Se5 0.41674 0.03671 0.02776
Se6 -0.41653 -0.03672 -0.02782
Ag1 -0.02792 -0.00217 -0.04357
Ag2 0.00062 -0.00009 0.00027
Ag3 0.02799 0.00242 0.04329

strain xz -2%
stress -0.1446 0.0833 -0.2749 -0.1640 -1.0311 0.0635
ε∞ 3.053041 2.853815 2.951029 0.029039 0.021802 0.056837
O1 0.08594 0.10015 -0.14009
O2 0.09894 -0.05431 0.04933
O3 -0.09886 -0.02892 -0.08927
O4 0.08577 -0.11261 -0.07831
O5 -0.11338 -0.01218 -0.01784
O6 -0.17323 -0.06761 -0.27162
O7 0.17317 0.06770 0.27167
O8 -0.08620 0.11275 0.07890
O9 0.11351 0.01266 0.01769
O10 0.09924 0.02854 0.08848
O11 -0.08779 -0.10053 0.14137
O12 -0.10061 0.05547 -0.05005
O13 0.21104 0.09016 -0.19237
O14 0.27720 -0.09807 0.22082
O15 -0.08987 0.01019 0.02336
O16 0.08982 -0.00998 -0.02296
O17 -0.21110 -0.09017 0.19237
O18 -0.27730 0.09812 -0.22066
K1 0.00443 0.00233 0.01904
K2 0.00112 -0.01438 0.03267
K3 -0.00684 -0.00164 0.01335
K4 -0.00013 -0.00043 0.00008
K5 -0.00091 0.01418 -0.03234
K6 -0.00448 -0.00226 -0.01911
K7 -0.01350 -0.00538 -0.00969
K8 0.00683 0.00130 -0.01373
K9 0.01363 0.00515 0.00958
Se1 -0.13293 -0.04550 0.08507
Se2 0.20338 0.18521 0.26020
Se3 -0.20354 -0.18571 -0.26039
Se4 0.13614 0.04617 -0.08501
Se5 -0.42123 -0.01073 -0.05600
Se6 0.42141 0.01075 0.05575
Ag1 0.03247 0.00079 0.05448
Ag2 0.00001 -0.00047 -0.00001
Ag3 -0.03213 -0.00076 -0.05474

strain xy +2%
stress 0.1672 0.0523 0.1751 -0.1066 -0.0637 0.8361
ε∞ 3.057124 2.859288 2.958374 0.030195 0.033498 0.066240
O1 0.14640 0.17420 -0.09038
O2 0.11493 -0.00494 0.04173
O3 0.02690 0.01203 0.02575
O4 -0.22906 0.28650 0.10663
O5 -0.17671 -0.11538 0.02947
O6 0.03879 0.03357 0.06687
O7 -0.03897 -0.03358 -0.06702
O8 0.22895 -0.28655 -0.10651
O9 0.17691 0.11600 -0.02969
O10 -0.02664 -0.01233 -0.02586
O11 -0.14762 -0.17404 0.09077
O12 -0.11745 0.00555 -0.04261
O13 0.19395 0.09310 -0.08311
O14 0.19469 -0.06944 0.09829
O15 0.05472 -0.00574 -0.00626
O16 -0.05476 0.00591 0.00656
O17 -0.19396 -0.09309 0.08321
O18 -0.19489 0.06943 -0.09829
K1 -0.01652 0.00165 -0.00199
K2 0.00515 -0.01630 0.00143
K3 0.01648 -0.01691 -0.00024
K4 0.00002 -0.00049 -0.00004
K5 -0.00493 0.01605 -0.00106
K6 0.01645 -0.00162 0.00179
K7 0.02616 -0.00056 -0.00037
K8 -0.01645 0.01653 -0.00005
K9 -0.02602 0.00033 0.00028
Se1 -0.28611 -0.09205 0.04501
Se2 0.42017 -0.16821 -0.16379
Se3 -0.42069 0.16787 0.16442
Se4 0.28964 0.09238 -0.04458
Se5 -0.47450 -0.02017 0.00523
Se6 0.47478 0.02017 -0.00535
Ag1 -0.02380 -0.01185 -0.02153
Ag2 -0.00010 -0.00003 0.00001
Ag3 0.02409 0.01199 0.02129

strain xy -2%
stress -0.2445 -0.1001 -0.2173 0.1136 0.0710 -0.8422
ε∞ 3.051019 2.844029 2.951184 0.032011 0.032789 0.048146
O1 -0.15951 -0.18819 0.10405
O2 -0.11668 0.00107 -0.04679
O3 -0.02626 -0.01120 -0.02846
O4 0.20614 -0.25698 -0.09325
O5 0.19817 0.12290 -0.03158
O6 -0.03890 -0.03390 -0.06806
O7 0.03877 0.03392 0.06797
O8 -0.20645 0.25701 0.09377
O9 -0.19849 -0.12297 0.03165
O10 0.02651 0.01103 0.02823
O11 0.15927 0.18798 -0.10402
O12 0.11733 -0.00072 0.04669
O13 -0.20757 -0.10063 0.09286
O14 -0.18550 0.06326 -0.09083
O15 -0.05513 0.00391 0.00568
O16 0.05507 -0.00371 -0.00531
O17 0.20754 0.10062 -0.09277
O18 0.18544 -0.06322 0.09091
K1 0.01598 0.00198 0.00228
K2 -0.00401 0.01885 -0.00170
K3 -0.01731 0.01456 0.00025
K4 -0.00020 -0.00043 0.00015
K5 0.00418 -0.01896 0.00190
K6 -0.01600 -0.00187 -0.00247
K7 -0.02635 0.00043 -0.00061
K8 0.01730 -0.01476 -0.00066
K9 0.02648 -0.00066 0.00051
Se1 0.29434 0.10710 -0.05675
Se2 -0.42382 0.12935 0.15824
Se3 0.42420 -0.12931 -0.15849
Se4 -0.29551 -0.10620 0.05681
Se5 0.47883 0.03504 -0.02660
Se6 -0.47870 -0.03503 0.02643
Ag1 0.02738 0.00989 0.02352
Ag2 0.00075 -0.00050 0.00029
Ag3 -0.02727 -0.00971 -0.02385
```

For the strain xx, ε∞ xx has the slope (3.059232 − 3.048440)/0.02 = 0.5396. The slope of the inverse is −ε∞⁻¹ (slope) ε∞⁻¹. Here and for the indices, ε∞ is the unstrained one of the permittivity's run, from a mesh of 4×3×2, whose xx, yy, zz, yz, xz and xy are 3.0562, 2.8549, 2.9567, 0.0312, 0.0335, 0.0579. With the light's pairs xx, yy, zz, yz, xz and xy as rows and the strains as columns, and averaged over the symmetry, p with the atoms held is:

```
-0.056   0.105   0.099   0.011  -0.005  -0.014
 0.127   0.111   0.127   0.024   0.013  -0.045
 0.105   0.135  -0.041  -0.028  -0.021  -0.021
-0.002  -0.016  -0.031  -0.052  -0.011   0.007
-0.013   0.012  -0.027  -0.005  -0.063  -0.001
-0.040  -0.011  -0.011   0.006  -0.001  -0.051
```

The strain's forces shift the atoms by the inverse of the force constants times those forces, and the Raman tensors turn the shifts into a further change of ε∞, 4π/V times their product. That adds:

```
 0.210   0.092   0.086   0.001   0.012  -0.014
 0.096   0.119   0.097   0.001   0.012   0.011
 0.104   0.080   0.198   0.051   0.026   0.019
-0.009   0.007   0.040   0.033  -0.005   0.001
 0.012  -0.009   0.022   0.004   0.042  -0.006
-0.016  -0.011  -0.002  -0.015  -0.005   0.022
```

So the whole tensor is:

```
 0.154   0.197   0.185   0.012   0.007  -0.028
 0.223   0.231   0.224   0.025   0.025  -0.033
 0.209   0.215   0.157   0.023   0.006  -0.002
-0.012  -0.009   0.009  -0.019  -0.016   0.008
-0.001   0.003  -0.005  -0.001  -0.021  -0.007
-0.056  -0.022  -0.013  -0.009  -0.007  -0.028
```

The strain yy was repeated from a mesh of 5×4×2, which returned these values of ε∞ for its two senses:

```
3.044848 2.843721 2.942897 0.032258 0.031958 0.058306
3.064403 2.861915 2.966462 0.030065 0.034585 0.057169
```

Its largest entry is p₂₂ = 0.231. The tests of the frequencies move the ions' part by up to 0.0131, and the Raman tensors' error by up to 0.0228. That repeat moves its column by up to 0.0011. In quadrature, and rounded up, that is ±0.027. The cutoff and the size of the strains weren't tested.

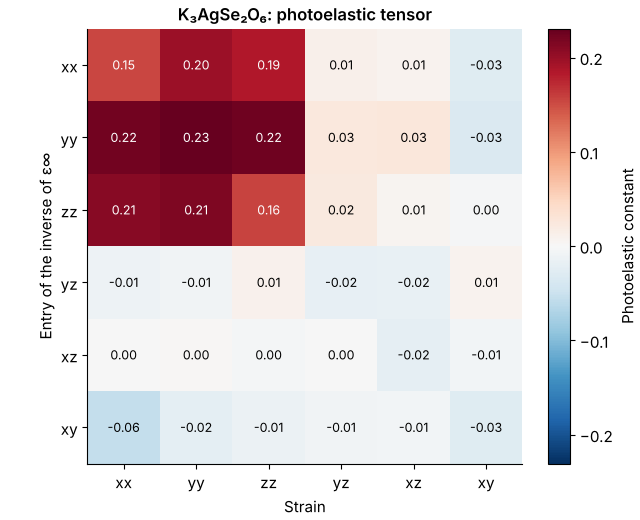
The photoelastic constants of polymorph F2 of K3AgSe2O6, with the atoms free: the change of each entry of the inverse of ε∞ for each strain.

The same stresses and forces give the elastic constants in GPa, with the atoms free:

```
64.4  22.8  31.0   1.5   2.8   5.7
22.8  38.5  24.6   1.2   0.1   3.5
31.0  24.6  66.6  -1.8   0.9   2.4
 1.5   1.2  -1.8  17.0   1.4  -0.4
 2.8   0.1   0.9   1.4  19.6   3.3
 5.7   3.5   2.4  -0.4   3.3  11.6
```

Their inverse gives the strains for a pressure of 1 GPa as -0.7250, -1.9703, -0.4684, 0.1835, -0.0632, 1.0674%. Through p, ε∞ then changes by 0.05721, 0.06121 and 0.05647 along x, y and z, and over 2n that is 0.01636, 0.01811 and 0.01642 in the index for each GPa.

Sound bends light in proportion to n⁶p²/ρv³. The density ρ is 3820 kg/m³, and the speed v of a compression along each axis, taken as √(C/ρ) with that axis's own constant, is 4107, 3176 and 4175 m/s. With the light's polarisation as rows and the sound's direction as columns, the figures in 10⁻¹⁵ s³/kg are:

```
 2.57   9.01   3.52
 4.38  10.12   4.19
 4.27   9.74   2.28
```

That leaves out the coupling to shear waves along an axis of low symmetry.

The error bars are numerical, and rounded up. They leave out the functional's own error, which is usually the larger, and all effects of temperature.

```
Our DFT code, r²SCAN+rVV10, the stress and forces of a strained cell: 36 atoms (P1 at rest), 5×4×2 k-points, 500 eV, 11 s (median of 12 runs) on one NVIDIA GB200 GPU
Our DFT code, r²SCAN, ε∞ of a strained cell: 36 atoms (P1 at rest), 4×3×2 k-points, 500 eV, 54 s (median of 12 runs) on one NVIDIA GB200 GPU
Our DFT code, r²SCAN, ε∞ of a strained cell, from a finer mesh: 36 atoms (P1 at rest), 5×4×2 k-points, 500 eV, 92 s (median of 2 runs) on one NVIDIA GB200 GPU
```
